# Infrared spectrum and reflectivity: K12Mg4Zn3Sn5F36, polymorph S57

The nominal charges in K12Mg4Zn3Sn5F36 are K +1, Mg +2, Zn +2, Sn +2 and F -1.

## The lines

A vibration absorbs infrared light if it moves charge. Its dipole p is the sum over the atoms of the Born charge times the mass-weighted eigenvector over the root of the mass. The modes are from r²SCAN+rVV10 and the Born charges from r²SCAN, both in our DFT code. A line's strength, averaged over directions, is 974.88 |p|² in km/mol of cells, with p in e/√amu. For the strongest, at 394 cm⁻¹ (A), that is 974.88 × 0.58741 = 572.7 km/mol, and the cell holds one formula unit.

| cm⁻¹ | µm | Symmetry | Strength (km/mol per formula unit) | Share of all (%) | Share along x, y, z (%) | Kinetic energy and motion |
| --- | --- | --- | --- | --- | --- | --- |
| 39.4 | 253.7 | A | 3.66 | 0.0 | 94 3 2 | F 46%, Sn 35%, K 19% |
| 49.3 | 202.9 | A | 4.61 | 0.0 | 20 19 60 | Sn 47%, F 32%, K 19% |
| 54.5 | 183.4 | A | 13.4 | 0.1 | 14 26 61 | Sn 49%, F 31%, K 17% |
| 58.6 | 170.6 | A | 9.91 | 0.1 | 0 99 1 | Sn 49%, F 27%, K 22% |
| 62.1 | 161.1 | A | 8.99 | 0.1 | 42 53 5 | F 42%, Sn 35%, K 21% |
| 64.1 | 156.1 | A | 11.1 | 0.1 | 12 35 53 | Sn 48%, F 29%, K 18% |
| 68.1 | 146.9 | A | 11.0 | 0.1 | 20 80 0 | Sn 44%, F 31%, K 18% |
| 69.3 | 144.2 | A | 34.3 | 0.2 | 56 12 32 | Sn 36%, F 34%, K 24% |
| 69.7 | 143.5 | A | 25.8 | 0.2 | 45 25 30 | Sn 43%, F 34%, K 18% |
| 73.0 | 137.0 | A | 1.22 | 0.0 | 72 5 23 | Sn 49%, F 26%, K 18% |
| 76.8 | 130.3 | A | 4.74 | 0.0 | 18 62 20 | F 54%, Sn 24%, K 17% |
| 79.1 | 126.5 | A | 4.96 | 0.0 | 26 5 69 | Sn 32%, F 31%, K 30% |
| 81.7 | 122.4 | A | 2.71 | 0.0 | 22 48 30 | F 34%, K 33%, Sn 26% |
| 84.1 | 118.9 | A | 13.4 | 0.1 | 8 52 39 | K 34%, F 33%, Sn 23% |
| 86.9 | 115.1 | A | 1.36 | 0.0 | 12 44 44 | F 40%, K 38% |
| 89.1 | 112.2 | A | 13.9 | 0.1 | 9 67 24 | K 58%, F 24% |
| 89.8 | 111.4 | A | 39.2 | 0.3 | 0 38 62 | K 44%, F 40% |
| 90.5 | 110.5 | A | 1.86 | 0.0 | 60 18 23 | K 44%, F 38% |
| 93.0 | 107.6 | A | 50.5 | 0.3 | 0 0 100 | F 41%, K 36%, Sn 18% |
| 95.7 | 104.4 | A | 3.37 | 0.0 | 32 56 12 | F 47%, K 40% |
| 96.5 | 103.6 | A | 78.4 | 0.5 | 0 37 62 | F 45%, K 34% |
| 99.0 | 101.0 | A | 5.00 | 0.0 | 3 26 71 | K 42%, F 36%, Sn 15% |
| 100.6 | 99.4 | A | 22.2 | 0.1 | 16 4 81 | F 40%, K 39%, Sn 16% |
| 101.5 | 98.6 | A | 10.4 | 0.1 | 6 93 1 | K 52%, F 29% |
| 102.9 | 97.2 | A | 4.86 | 0.0 | 12 85 3 | K 56%, F 30% |
| 105.4 | 94.9 | A | 11.8 | 0.1 | 25 69 6 | F 40%, K 38% |
| 107.1 | 93.3 | A | 2.76 | 0.0 | 66 15 18 | K 41%, F 32%, Sn 15% |
| 108.3 | 92.3 | A | 6.78 | 0.0 | 82 17 1 | K 45%, F 35% |
| 109.2 | 91.6 | A | 1.62 | 0.0 | 45 29 26 | K 58%, F 27% |
| 111.6 | 89.6 | A | 7.11 | 0.0 | 16 14 70 | K 50%, F 35% |
| 112.9 | 88.5 | A | 0.606 | 0.0 | 1 21 78 | K 52%, F 33% |
| 113.6 | 88.0 | A | 26.8 | 0.2 | 3 16 82 | K 50%, F 28% |
| 114.0 | 87.7 | A | 11.2 | 0.1 | 19 69 12 | K 49%, F 30% |
| 116.8 | 85.6 | A | 16.9 | 0.1 | 1 95 4 | F 48%, K 31%, Sn 15% |
| 118.1 | 84.7 | A | 14.1 | 0.1 | 47 6 47 | K 52%, F 28% |
| 118.6 | 84.3 | A | 53.0 | 0.3 | 1 9 90 | K 54%, F 31% |
| 120.1 | 83.3 | A | 28.2 | 0.2 | 40 20 40 | K 61%, F 25% |
| 121.3 | 82.4 | A | 113 | 0.7 | 47 32 21 | K 51%, F 31% |
| 122.1 | 81.9 | A | 31.2 | 0.2 | 45 42 13 | F 42%, K 42% |
| 123.1 | 81.2 | A | 90.4 | 0.6 | 35 1 64 | K 48%, F 39% |
| 124.0 | 80.6 | A | 67.0 | 0.4 | 3 1 96 | K 67%, F 22% |
| 126.1 | 79.3 | A | 62.5 | 0.4 | 87 0 13 | K 45%, F 36% |
| 127.3 | 78.5 | A | 25.3 | 0.2 | 34 28 38 | F 42%, K 42% |
| 129.2 | 77.4 | A | 45.9 | 0.3 | 92 8 1 | K 55%, F 36% |
| 129.7 | 77.1 | A | 7.50 | 0.0 | 3 86 12 | F 41%, K 40% |
| 130.7 | 76.5 | A | 10.7 | 0.1 | 3 3 94 | K 50%, F 29% |
| 132.2 | 75.7 | A | 6.91 | 0.0 | 40 10 50 | K 45%, F 41% |
| 133.0 | 75.2 | A | 11.7 | 0.1 | 51 49 0 | K 52%, F 33% |
| 134.6 | 74.3 | A | 120 | 0.8 | 0 26 74 | K 46%, F 42% |
| 135.3 | 73.9 | A | 115 | 0.7 | 60 2 38 | F 54%, K 34% |
| 136.1 | 73.5 | A | 75.6 | 0.5 | 38 51 11 | K 47%, F 39% |
| 137.2 | 72.9 | A | 105 | 0.7 | 90 7 3 | K 47%, F 42% |
| 138.7 | 72.1 | A | 17.7 | 0.1 | 47 45 7 | F 46%, K 44% |
| 139.5 | 71.7 | A | 187 | 1.2 | 36 2 62 | K 42%, F 41% |
| 140.3 | 71.3 | A | 46.2 | 0.3 | 62 16 22 | K 63%, F 28% |
| 143.1 | 69.9 | A | 32.3 | 0.2 | 2 7 91 | F 42%, K 41% |
| 143.9 | 69.5 | A | 51.6 | 0.3 | 1 99 0 | F 51%, K 34% |
| 146.5 | 68.3 | A | 99.9 | 0.6 | 2 32 66 | F 62%, K 26% |
| 146.8 | 68.1 | A | 248 | 1.6 | 57 24 19 | K 49%, F 38% |
| 149.3 | 67.0 | A | 47.1 | 0.3 | 0 5 95 | F 55%, K 37% |
| 150.1 | 66.6 | A | 76.2 | 0.5 | 31 68 1 | F 59%, K 31% |
| 150.7 | 66.4 | A | 45.3 | 0.3 | 22 71 7 | F 55%, K 32% |
| 151.5 | 66.0 | A | 13.5 | 0.1 | 3 19 78 | F 51%, K 32% |
| 152.1 | 65.7 | A | 71.0 | 0.5 | 31 10 59 | F 58%, K 31% |
| 153.1 | 65.3 | A | 118 | 0.8 | 0 0 99 | F 56%, K 31% |
| 154.5 | 64.7 | A | 22.2 | 0.1 | 77 21 3 | F 56%, K 34% |
| 156.3 | 64.0 | A | 19.2 | 0.1 | 2 64 34 | F 47%, K 45% |
| 158.7 | 63.0 | A | 32.4 | 0.2 | 86 12 2 | F 54%, K 39% |
| 159.1 | 62.9 | A | 43.1 | 0.3 | 28 51 21 | F 63%, K 31% |
| 160.7 | 62.2 | A | 46.9 | 0.3 | 3 94 4 | F 68%, K 22% |
| 162.3 | 61.6 | A | 75.3 | 0.5 | 1 2 97 | F 49%, K 35% |
| 162.8 | 61.4 | A | 25.7 | 0.2 | 0 4 96 | F 63%, K 29% |
| 164.2 | 60.9 | A | 232 | 1.5 | 10 69 22 | F 60%, K 22% |
| 166.9 | 59.9 | A | 30.5 | 0.2 | 2 49 49 | F 53%, K 30% |
| 168.5 | 59.4 | A | 73.6 | 0.5 | 58 33 9 | F 64%, K 17% |
| 170.6 | 58.6 | A | 69.3 | 0.4 | 89 4 7 | F 64%, K 18% |
| 171.1 | 58.4 | A | 99.4 | 0.6 | 13 78 8 | F 55%, K 31% |
| 174.3 | 57.4 | A | 312 | 2.0 | 27 23 49 | F 64%, K 24% |
| 175.7 | 56.9 | A | 7.47 | 0.0 | 0 93 7 | F 67%, K 18% |
| 176.0 | 56.8 | A | 129 | 0.8 | 52 22 26 | F 65%, K 16% |
| 178.4 | 56.1 | A | 26.4 | 0.2 | 4 1 95 | F 65%, K 18% |
| 180.9 | 55.3 | A | 171 | 1.1 | 22 77 1 | F 53%, K 25% |
| 182.0 | 54.9 | A | 38.5 | 0.2 | 1 97 2 | F 60%, K 28% |
| 182.7 | 54.7 | A | 69.7 | 0.5 | 8 39 53 | F 64%, K 21% |
| 183.9 | 54.4 | A | 48.9 | 0.3 | 16 9 75 | F 62%, K 25% |
| 185.9 | 53.8 | A | 53.3 | 0.3 | 0 84 16 | F 61%, K 27% |
| 187.7 | 53.3 | A | 36.1 | 0.2 | 0 11 89 | F 64%, K 26% |
| 189.0 | 52.9 | A | 4.10 | 0.0 | 30 6 65 | F 62%, K 19% |
| 192.4 | 52.0 | A | 69.5 | 0.5 | 0 17 83 | F 69%, K 20% |
| 194.0 | 51.5 | A | 29.6 | 0.2 | 97 0 3 | F 47%, K 32% |
| 195.2 | 51.2 | A | 69.2 | 0.4 | 0 29 71 | F 64%, K 19% |
| 196.5 | 50.9 | A | 170 | 1.1 | 1 76 23 | F 68%, Zn 16% |
| 197.2 | 50.7 | A | 96.5 | 0.6 | 38 16 46 | F 72% |
| 197.5 | 50.6 | A | 57.3 | 0.4 | 92 8 0 | F 82% |
| 200.7 | 49.8 | A | 157 | 1.0 | 71 29 0 | F 71%, Zn 18% |
| 201.5 | 49.6 | A | 5.79 | 0.0 | 41 6 53 | F 71% |
| 205.8 | 48.6 | A | 230 | 1.5 | 39 54 6 | F 83% |
| 206.4 | 48.5 | A | 225 | 1.5 | 74 19 7 | F 75% |
| 208.6 | 47.9 | A | 141 | 0.9 | 28 32 39 | F 80% |
| 210.2 | 47.6 | A | 335 | 2.2 | 17 19 65 | F 71% |
| 211.6 | 47.3 | A | 21.7 | 0.1 | 0 50 50 | F 75%, K 16% |
| 213.1 | 46.9 | A | 90.3 | 0.6 | 0 30 70 | F 75% |
| 215.0 | 46.5 | A | 144 | 0.9 | 2 9 89 | F 79% |
| 218.7 | 45.7 | A | 128 | 0.8 | 10 21 69 | F 70% |
| 219.2 | 45.6 | A | 10.9 | 0.1 | 52 26 22 | F 78% |
| 220.7 | 45.3 | A | 429 | 2.8 | 29 8 63 | F 79% |
| 222.4 | 45.0 | A | 78.3 | 0.5 | 64 11 25 | F 77% |
| 225.7 | 44.3 | A | 84.4 | 0.5 | 22 31 47 | F 76% |
| 227.2 | 44.0 | A | 35.9 | 0.2 | 14 74 12 | F 81% |
| 229.6 | 43.6 | A | 108 | 0.7 | 22 30 48 | F 80% |
| 232.0 | 43.1 | A | 140 | 0.9 | 29 39 32 | F 78% |
| 235.8 | 42.4 | A | 40.9 | 0.3 | 98 1 1 | F 86% |
| 238.0 | 42.0 | A | 30.7 | 0.2 | 57 0 43 | F 76% |
| 238.7 | 41.9 | A | 122 | 0.8 | 1 37 62 | F 72% |
| 244.0 | 41.0 | A | 38.2 | 0.2 | 1 5 94 | F 86% |
| 244.4 | 40.9 | A | 149 | 1.0 | 0 18 82 | F 80% |
| 247.9 | 40.3 | A | 65.8 | 0.4 | 15 32 53 | F 82% |
| 251.3 | 39.8 | A | 68.0 | 0.4 | 82 17 0 | F 79% |
| 254.4 | 39.3 | A | 110 | 0.7 | 40 0 60 | F 90% |
| 256.6 | 39.0 | A | 124 | 0.8 | 23 23 53 | F 83% |
| 260.3 | 38.4 | A | 110 | 0.7 | 17 39 43 | F 80% |
| 263.2 | 38.0 | A | 90.7 | 0.6 | 42 57 1 | F 88% |
| 268.5 | 37.2 | A | 38.1 | 0.2 | 11 47 43 | F 87% |
| 270.2 | 37.0 | A | 83.1 | 0.5 | 59 0 40 | F 87% |
| 277.1 | 36.1 | A | 235 | 1.5 | 7 39 54 | F 85% |
| 278.2 | 35.9 | A | 169 | 1.1 | 35 31 34 | F 76%, Mg 17% |
| 281.1 | 35.6 | A | 111 | 0.7 | 12 80 8 | F 82% |
| 285.7 | 35.0 | A | 23.2 | 0.2 | 31 38 30 | F 85% |
| 288.0 | 34.7 | A | 92.2 | 0.6 | 1 59 40 | F 81% |
| 290.9 | 34.4 | A | 49.4 | 0.3 | 20 70 11 | F 80% |
| 296.1 | 33.8 | A | 43.1 | 0.3 | 15 26 59 | F 89% |
| 297.9 | 33.6 | A | 36.2 | 0.2 | 10 43 47 | F 88% |
| 303.3 | 33.0 | A | 30.8 | 0.2 | 35 37 28 | F 83% |
| 304.9 | 32.8 | A | 27.2 | 0.2 | 28 62 10 | F 75% |
| 310.3 | 32.2 | A | 20.8 | 0.1 | 15 24 61 | F 84% |
| 313.9 | 31.9 | A | 36.9 | 0.2 | 19 26 54 | F 78%, Mg 19% |
| 317.7 | 31.5 | A | 13.5 | 0.1 | 11 85 4 | F 78%, Mg 15% |
| 320.4 | 31.2 | A | 82.8 | 0.5 | 62 30 8 | F 86% |
| 324.5 | 30.8 | A | 36.4 | 0.2 | 7 90 3 | F 85% |
| 327.8 | 30.5 | A | 38.6 | 0.3 | 23 6 71 | F 80% |
| 329.7 | 30.3 | A | 138 | 0.9 | 55 41 4 | F 82% |
| 333.2 | 30.0 | A | 49.8 | 0.3 | 2 13 85 | F 64%, Mg 27% |
| 336.5 | 29.7 | A | 52.9 | 0.3 | 92 7 1 | F 78%, Mg 16% |
| 339.2 | 29.5 | A | 46.4 | 0.3 | 81 1 18 | F 83% |
| 345.9 | 28.9 | A | 91.8 | 0.6 | 7 0 93 | F 74%, Mg 20% |
| 351.3 | 28.5 | A | 226 | 1.5 | 37 62 1 | F 83% |
| 353.3 | 28.3 | A | 81.9 | 0.5 | 13 82 5 | F 82% |
| 356.8 | 28.0 | A | 112 | 0.7 | 32 48 20 | F 57%, Mg 35% |
| 357.2 | 28.0 | A | 93.8 | 0.6 | 96 3 1 | F 73%, Mg 20% |
| 363.6 | 27.5 | A | 88.9 | 0.6 | 4 92 5 | F 83% |
| 366.7 | 27.3 | A | 40.5 | 0.3 | 37 60 3 | F 53%, Mg 42% |
| 369.2 | 27.1 | A | 170 | 1.1 | 13 64 23 | F 76%, Mg 17% |
| 371.7 | 26.9 | A | 228 | 1.5 | 68 2 30 | F 84%; stretches Zn–F |
| 378.7 | 26.4 | A | 265 | 1.7 | 1 99 0 | F 75%, Mg 20%; stretches Mg–F |
| 387.4 | 25.8 | A | 263 | 1.7 | 18 13 68 | F 82%; stretches Zn–F |
| 388.2 | 25.8 | A | 112 | 0.7 | 8 39 53 | F 81% |
| 394.3 | 25.4 | A | 573 | 3.7 | 17 39 43 | F 78%; stretches Mg–F |
| 396.9 | 25.2 | A | 325 | 2.1 | 88 11 1 | F 80% |
| 403.3 | 24.8 | A | 308 | 2.0 | 0 0 99 | F 76%, Mg 19%; stretches Mg–F |
| 405.3 | 24.7 | A | 156 | 1.0 | 72 19 9 | F 75%, Mg 21%; stretches Mg–F and Zn–F |
| 416.1 | 24.0 | A | 340 | 2.2 | 63 37 0 | F 76%, Mg 16%; stretches Mg–F and Zn–F |
| 421.9 | 23.7 | A | 153 | 1.0 | 33 13 53 | F 69%, Mg 24%; stretches Mg–F |
| 430.7 | 23.2 | A | 341 | 2.2 | 61 26 13 | F 70%, Mg 20%; stretches Zn–F and Mg–F |
| 432.7 | 23.1 | A | 114 | 0.7 | 21 28 51 | F 59%, Mg 35%; stretches Mg–F |
| 439.7 | 22.7 | A | 69.7 | 0.5 | 27 32 41 | F 69%, Mg 19% |
| 450.8 | 22.2 | A | 289 | 1.9 | 52 39 9 | F 79%; stretches Mg–F and Zn–F |
| 457.6 | 21.9 | A | 30.1 | 0.2 | 67 33 0 | F 75%, Mg 19%; stretches Mg–F and Zn–F |
| 463.8 | 21.6 | A | 533 | 3.5 | 12 88 0 | F 64%, Mg 32%; stretches Mg–F |
| 470.3 | 21.3 | A | 19.0 | 0.1 | 5 2 93 | F 73%, Mg 18%; stretches Mg–F and Zn–F |
| 473.0 | 21.1 | A | 96.0 | 0.6 | 0 82 18 | F 70%, Mg 26%; stretches Mg–F |
| 485.0 | 20.6 | A | 51.7 | 0.3 | 31 23 46 | F 74%, Mg 21%; stretches Mg–F |
| 488.0 | 20.5 | A | 37.6 | 0.2 | 12 32 55 | F 85%; stretches Zn–F and Mg–F |
| 491.9 | 20.3 | A | 9.66 | 0.1 | 42 48 10 | F 69%, Mg 27%; stretches Mg–F |
| 509.8 | 19.6 | A | 18.5 | 0.1 | 5 43 52 | F 68%, Mg 31%; stretches Mg–F |
| 511.9 | 19.5 | A | 382 | 2.5 | 46 54 0 | F 69%, Mg 30%; stretches Mg–F |
| 557.1 | 17.9 | A | 9.27 | 0.1 | 78 13 9 | F 77%, Mg 20%; stretches Mg–F and Zn–F |
| 585.7 | 17.1 | A | 371 | 2.4 | 21 23 56 | F 66%, Mg 34%; stretches Mg–F |

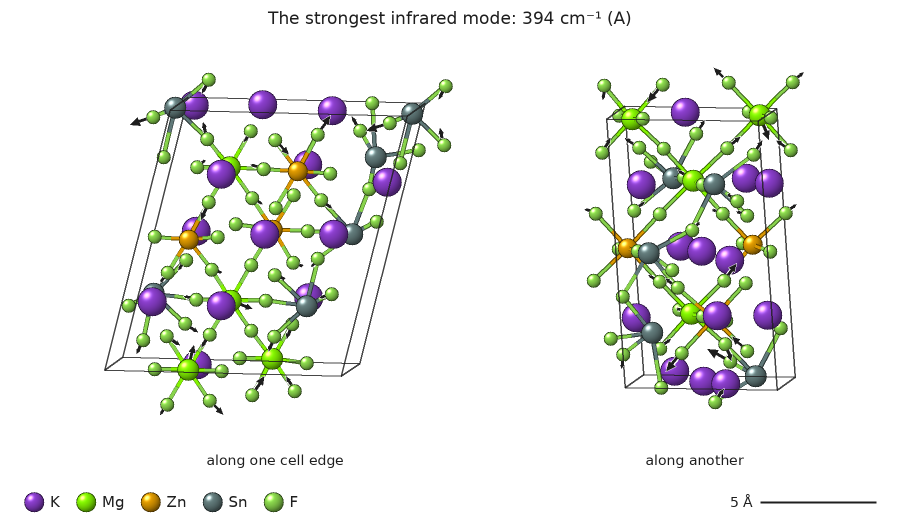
The strongest infrared mode of polymorph S57 of K12Mg4Zn3Sn5F36, at 394 cm⁻¹ (A). Its kinetic energy and motion: F 78%; stretches Mg–F. The arrows give the atoms' displacements, much enlarged and seen along two edges of the cell. Those under 15% of the largest are left out.

## The spectrum

A line's oscillator tensor is S(αβ) = 4π(e²/4πε₀) p(α) p(β)/V, with e²/4πε₀ = 14.400 eV Å and V = 872.12 Å³, times 521.47² to put it in cm⁻². With ε∞, from the permittivity's run, in the last row:

| cm⁻¹ | S xx | yy | zz | yz | xz | xy |
| --- | --- | --- | --- | --- | --- | --- |
| 39.4 | 199 | 7 | 5 | -6 | -32 | 38 |
| 49.3 | 54 | 52 | 161 | 91 | 93 | 53 |
| 54.5 | 105 | 200 | 469 | -307 | -222 | 145 |
| 58.6 | 1 | 567 | 5 | 56 | 3 | 28 |
| 62.1 | 216 | 278 | 26 | 85 | 75 | 245 |
| 64.1 | 76 | 224 | 340 | 276 | -160 | -130 |
| 68.1 | 128 | 508 | 0 | -15 | -8 | 255 |
| 69.3 | 1108 | 238 | 642 | -391 | -843 | 513 |
| 69.7 | 674 | 377 | 443 | 409 | 546 | 504 |
| 73.0 | 51 | 3 | 16 | -7 | -29 | 13 |
| 76.8 | 50 | 170 | 54 | 96 | -52 | -92 |
| 79.1 | 74 | 14 | 199 | 53 | -121 | -33 |
| 81.7 | 34 | 75 | 48 | -60 | -40 | 51 |
| 84.1 | 65 | 406 | 305 | 352 | -141 | -162 |
| 86.9 | 10 | 34 | 35 | -35 | -18 | 18 |
| 89.1 | 74 | 537 | 192 | -321 | -119 | 199 |
| 89.8 | 7 | 863 | 1397 | 1098 | -100 | -79 |
| 90.5 | 64 | 19 | 24 | -22 | 39 | -35 |
| 93.0 | 6 | 0 | 2919 | -17 | -128 | 1 |
| 95.7 | 62 | 110 | 23 | 51 | 38 | 83 |
| 96.5 | 9 | 1702 | 2829 | -2194 | -156 | 121 |
| 99.0 | 7 | 76 | 206 | -125 | 39 | -24 |
| 100.6 | 199 | 50 | 1035 | 228 | -454 | -100 |
| 101.5 | 34 | 560 | 7 | -61 | 15 | -138 |
| 102.9 | 32 | 239 | 10 | 48 | 18 | 88 |
| 105.4 | 169 | 471 | 44 | 144 | 86 | 283 |
| 107.1 | 106 | 24 | 30 | 27 | -56 | -51 |
| 108.3 | 322 | 68 | 2 | -13 | 28 | -148 |
| 109.2 | 42 | 28 | 24 | -26 | 32 | -34 |
| 111.6 | 65 | 58 | 288 | -130 | 137 | -62 |
| 112.9 | 0 | 7 | 27 | -14 | 3 | -2 |
| 113.6 | 39 | 247 | 1264 | 559 | 222 | 98 |
| 114.0 | 122 | 445 | 80 | 189 | -99 | -233 |
| 116.8 | 10 | 925 | 41 | -194 | 20 | -95 |
| 118.1 | 380 | 53 | 384 | -143 | -382 | 142 |
| 118.6 | 32 | 270 | 2765 | 865 | -300 | -94 |
| 120.1 | 659 | 323 | 651 | 458 | -655 | -461 |
| 121.3 | 3090 | 2075 | 1356 | 1678 | 2047 | 2532 |
| 122.1 | 821 | 753 | 232 | 418 | -436 | -786 |
| 123.1 | 1818 | 71 | 3343 | -487 | -2465 | 359 |
| 124.0 | 118 | 22 | 3739 | -284 | -665 | 50 |
| 126.1 | 3154 | 4 | 459 | 44 | -1203 | -116 |
| 127.3 | 499 | 405 | 561 | -477 | -529 | 450 |
| 129.2 | 2441 | 203 | 14 | 53 | -182 | -703 |
| 129.7 | 11 | 372 | 51 | 137 | -24 | -65 |
| 130.7 | 20 | 18 | 580 | 103 | -109 | -19 |
| 132.2 | 158 | 40 | 202 | 89 | 179 | 79 |
| 133.0 | 347 | 332 | 0 | -13 | -13 | 339 |
| 134.6 | 4 | 1787 | 5168 | 3039 | -142 | -84 |
| 135.3 | 4011 | 133 | 2505 | 576 | -3170 | -729 |
| 136.1 | 1651 | 2243 | 480 | 1038 | -890 | -1924 |
| 137.2 | 5476 | 436 | 156 | -261 | -924 | 1544 |
| 138.7 | 482 | 465 | 76 | 188 | 192 | 473 |
| 139.5 | 3959 | 179 | 6712 | 1096 | 5155 | 842 |
| 140.3 | 1646 | 440 | 587 | -508 | -983 | 851 |
| 143.1 | 42 | 124 | 1704 | 459 | 267 | 72 |
| 143.9 | 20 | 2968 | 0 | 18 | -1 | -245 |
| 146.5 | 130 | 1833 | 3818 | 2645 | -705 | -489 |
| 146.8 | 8180 | 3382 | 2789 | 3071 | 4777 | 5259 |
| 149.3 | 1 | 140 | 2585 | 601 | -56 | -13 |
| 150.1 | 1378 | 2997 | 34 | -317 | 215 | -2032 |
| 150.7 | 578 | 1850 | 192 | -596 | 333 | -1034 |
| 151.5 | 21 | 153 | 610 | -305 | 114 | -57 |
| 152.1 | 1260 | 430 | 2422 | -1021 | -1747 | 736 |
| 153.1 | 21 | 30 | 6759 | 450 | 374 | 25 |
| 154.5 | 982 | 268 | 32 | 93 | -179 | -513 |
| 156.3 | 23 | 715 | 377 | 519 | -92 | -127 |
| 158.7 | 1604 | 226 | 44 | -99 | -265 | 602 |
| 159.1 | 702 | 1273 | 521 | 814 | 605 | 945 |
| 160.7 | 68 | 2538 | 106 | -519 | 85 | -416 |
| 162.3 | 62 | 77 | 4220 | 569 | -513 | -69 |
| 162.8 | 0 | 60 | 1429 | 292 | -22 | -4 |
| 164.2 | 1305 | 9206 | 2898 | 5166 | -1945 | -3466 |
| 166.9 | 30 | 872 | 865 | -868 | -161 | 162 |
| 168.5 | 2468 | 1406 | 385 | -736 | -975 | 1863 |
| 170.6 | 3567 | 166 | 277 | -214 | -994 | 769 |
| 171.1 | 764 | 4514 | 473 | -1461 | 601 | -1858 |
| 174.3 | 4936 | 4210 | 8913 | 6126 | -6633 | -4559 |
| 175.7 | 1 | 401 | 30 | -110 | -6 | 22 |
| 176.0 | 3870 | 1655 | 1931 | 1788 | -2734 | -2531 |
| 178.4 | 62 | 11 | 1457 | 125 | -300 | -26 |
| 180.9 | 2200 | 7651 | 72 | 740 | -397 | -4102 |
| 182.0 | 17 | 2175 | 39 | 293 | -26 | -190 |
| 182.7 | 306 | 1589 | 2136 | 1842 | -809 | -698 |
| 183.9 | 460 | 245 | 2124 | -721 | 988 | -335 |
| 185.9 | 5 | 2592 | 489 | -1126 | 47 | -109 |
| 187.7 | 1 | 227 | 1865 | 650 | 38 | 13 |
| 189.0 | 71 | 13 | 153 | -45 | -104 | 31 |
| 192.4 | 7 | 677 | 3337 | -1503 | -158 | 71 |
| 194.0 | 1654 | 8 | 51 | -20 | 292 | -111 |
| 195.2 | 0 | 1165 | 2841 | -1819 | 24 | -16 |
| 196.5 | 57 | 7521 | 2284 | -4145 | 359 | -652 |
| 197.2 | 2124 | 868 | 2593 | -1500 | 2347 | -1357 |
| 197.5 | 3039 | 272 | 2 | 26 | 86 | 909 |
| 200.7 | 6443 | 2668 | 4 | -106 | 164 | -4146 |
| 201.5 | 137 | 21 | 177 | -61 | -156 | 53 |
| 205.8 | 5214 | 7254 | 851 | 2485 | -2107 | -6150 |
| 206.4 | 9587 | 2528 | 892 | 1502 | -2924 | -4924 |
| 208.6 | 2307 | 2631 | 3204 | -2904 | -2719 | 2464 |
| 210.2 | 3221 | 3609 | 12587 | -6740 | 6367 | -3409 |
| 211.6 | 1 | 624 | 633 | -628 | -23 | 23 |
| 213.1 | 0 | 1580 | 3647 | 2401 | -8 | -5 |
| 215.0 | 157 | 750 | 7438 | -2361 | -1080 | 343 |
| 218.7 | 721 | 1553 | 5137 | -2825 | 1925 | -1058 |
| 219.2 | 332 | 163 | 137 | -150 | 214 | -232 |
| 220.7 | 7078 | 2071 | 15661 | 5696 | -10529 | -3829 |
| 222.4 | 2909 | 477 | 1143 | 738 | -1823 | -1178 |
| 225.7 | 1071 | 1537 | 2274 | 1869 | -1561 | -1283 |
| 227.2 | 293 | 1542 | 242 | 610 | 266 | 672 |
| 229.6 | 1360 | 1888 | 3023 | -2389 | 2028 | -1603 |
| 232.0 | 2374 | 3155 | 2568 | -2846 | -2469 | 2737 |
| 235.8 | 2310 | 24 | 32 | 28 | -273 | -233 |
| 238.0 | 1013 | 6 | 756 | -66 | -875 | 76 |
| 238.7 | 51 | 2635 | 4354 | 3387 | -472 | -367 |
| 244.0 | 14 | 119 | 2076 | -498 | 172 | -41 |
| 244.4 | 0 | 1535 | 7061 | 3292 | -35 | -17 |
| 247.9 | 559 | 1227 | 2025 | -1576 | 1064 | -828 |
| 251.3 | 3239 | 681 | 14 | 99 | 215 | 1485 |
| 254.4 | 2567 | 7 | 3785 | 157 | -3117 | -129 |
| 256.6 | 1674 | 1683 | 3813 | -2533 | -2527 | 1679 |
| 260.3 | 1097 | 2521 | 2766 | 2641 | -1742 | -1663 |
| 263.2 | 2213 | 2994 | 40 | 346 | 297 | 2574 |
| 268.5 | 234 | 1029 | 940 | 983 | -469 | -491 |
| 270.2 | 2859 | 4 | 1944 | 89 | 2358 | 108 |
| 277.1 | 990 | 5236 | 7355 | 6206 | -2699 | -2277 |
| 278.2 | 3464 | 2993 | 3324 | -3154 | 3394 | -3220 |
| 281.1 | 788 | 5109 | 519 | 1628 | -640 | -2007 |
| 285.7 | 418 | 517 | 409 | 460 | -414 | -465 |
| 288.0 | 51 | 3155 | 2131 | -2593 | -331 | 402 |
| 290.9 | 560 | 1995 | 303 | -777 | -412 | 1057 |
| 296.1 | 382 | 652 | 1460 | 976 | 747 | 499 |
| 297.9 | 211 | 895 | 989 | -941 | -457 | 435 |
| 303.3 | 619 | 668 | 497 | 576 | -555 | -643 |
| 304.9 | 434 | 975 | 164 | -400 | -267 | 651 |
| 310.3 | 180 | 292 | 734 | -463 | 364 | -229 |
| 313.9 | 416 | 559 | 1161 | 806 | -695 | -482 |
| 317.7 | 87 | 668 | 29 | -139 | 50 | -241 |
| 320.4 | 2957 | 1437 | 396 | 754 | 1082 | 2062 |
| 324.5 | 150 | 1898 | 55 | -324 | 91 | -534 |
| 327.8 | 511 | 138 | 1586 | 469 | 900 | 266 |
| 329.7 | 4408 | 3234 | 323 | -1023 | -1194 | 3776 |
| 333.2 | 52 | 389 | 2441 | 974 | 356 | 142 |
| 336.5 | 2810 | 218 | 32 | 84 | -300 | -783 |
| 339.2 | 2183 | 27 | 476 | -113 | 1019 | -242 |
| 345.9 | 348 | 12 | 4954 | -245 | -1313 | 65 |
| 351.3 | 4792 | 8180 | 126 | -1016 | -778 | 6260 |
| 353.3 | 617 | 3878 | 243 | -970 | -387 | 1547 |
| 356.8 | 2076 | 3107 | 1311 | -2018 | -1650 | 2540 |
| 357.2 | 5216 | 137 | 76 | 102 | -629 | -844 |
| 363.6 | 185 | 4719 | 240 | -1064 | 210 | -933 |
| 366.7 | 870 | 1400 | 75 | 323 | 255 | 1104 |
| 369.2 | 1320 | 6274 | 2263 | 3768 | 1728 | 2877 |
| 371.7 | 9031 | 244 | 3924 | -979 | -5953 | 1484 |
| 378.7 | 87 | 15181 | 48 | -858 | -65 | 1152 |
| 387.4 | 2804 | 1992 | 10426 | 4557 | -5407 | -2363 |
| 388.2 | 491 | 2534 | 3433 | -2949 | -1298 | 1115 |
| 394.3 | 5778 | 13012 | 14353 | 13666 | 9107 | 8671 |
| 396.9 | 16486 | 2122 | 226 | -693 | -1932 | 5915 |
| 403.3 | 57 | 67 | 17688 | -1085 | 1000 | -61 |
| 405.3 | 6481 | 1689 | 852 | -1199 | 2350 | -3308 |
| 416.1 | 12422 | 7230 | 3 | -137 | 180 | -9477 |
| 421.9 | 2948 | 1192 | 4733 | -2376 | 3735 | -1875 |
| 430.7 | 11975 | 5142 | 2612 | -3665 | -5593 | 7847 |
| 432.7 | 1377 | 1868 | 3330 | -2494 | 2141 | -1604 |
| 439.7 | 1077 | 1301 | 1657 | -1468 | 1336 | -1184 |
| 450.8 | 8686 | 6558 | 1459 | -3093 | 3560 | -7547 |
| 457.6 | 1168 | 571 | 4 | 45 | 64 | 817 |
| 463.8 | 3689 | 27139 | 31 | -913 | -337 | 10006 |
| 470.3 | 53 | 21 | 1028 | 148 | 233 | 34 |
| 473.0 | 1 | 4552 | 1006 | 2139 | -23 | -49 |
| 485.0 | 938 | 680 | 1372 | 966 | 1135 | 799 |
| 488.0 | 268 | 703 | 1205 | -920 | 568 | -434 |
| 491.9 | 236 | 268 | 55 | 122 | 114 | 251 |
| 509.8 | 56 | 460 | 553 | -504 | -175 | 160 |
| 511.9 | 10050 | 11952 | 82 | -993 | -910 | 10960 |
| 557.1 | 421 | 69 | 47 | -57 | 140 | -170 |
| 585.7 | 4524 | 5012 | 11936 | -7735 | 7348 | -4762 |
| ε∞ | 2.421 | 2.464 | 2.523 | 0.000 | -0.091 | 0.010 |

Each line is a damped oscillator, which adds S/(ω₀² − ω² − iγω) to ε∞. A harmonic calculation gives no γ, so for drawing and tabulating the curves it is set to 3 cm⁻¹ plus 2% of ω₀, which is a setting and not a result. The peaks' heights rest on that, and their areas don't. With the complex index N = √ε, the reflectivity at normal incidence is |(N − 1)/(N + 1)|² and the absorption coefficient is 4πω Im N, with ω in cm⁻¹. Where a line is strong enough for its longitudinal frequency to lie well above it compared with the damping, the real part of the permittivity along its polarisation is negative over much of the range between the two, so light of that polarisation is strongly reflected there (a reststrahlen band), with a peak reflectivity that depends on the assumed damping. The permittivity has off-diagonal entries, which mix the polarisations, so these curves from its diagonal are approximate.

| cm⁻¹ | ε xx (real, imaginary) | ε yy (real, imaginary) | ε zz (real, imaginary) | Reflectivity along x, y, z (%) | Mean absorption (cm⁻¹) |
| --- | --- | --- | --- | --- | --- |
| 8 | 8.73, 0.02 | 8.96, 0.02 | 10.93, 0.02 | 24.4 24.9 28.7 | 0.308 |
| 16 | 8.81, 0.04 | 9.04, 0.04 | 11.03, 0.05 | 24.6 25.1 28.9 | 1.30 |
| 24 | 8.98, 0.07 | 9.19, 0.06 | 11.22, 0.08 | 25.0 25.4 29.2 | 3.31 |
| 32 | 9.33, 0.16 | 9.43, 0.10 | 11.53, 0.12 | 25.7 25.9 29.7 | 8.00 |
| 40 | 8.90, 1.33 | 9.80, 0.20 | 12.02, 0.24 | 25.1 26.6 30.5 | 48.5 |
| 48 | 9.56, 0.47 | 10.59, 0.53 | 13.03, 0.98 | 26.2 28.1 32.1 | 58.8 |
| 56 | 9.91, 0.73 | 11.21, 1.92 | 11.70, 1.83 | 26.9 29.6 30.4 | 157 |
| 64 | 10.92, 1.82 | 9.75, 2.58 | 13.37, 2.20 | 29.1 27.5 33.0 | 264 |
| 72 | 6.40, 3.02 | 7.99, 1.85 | 11.49, 2.23 | 21.7 23.6 30.2 | 372 |
| 80 | 8.61, 0.86 | 10.17, 1.26 | 14.25, 1.85 | 24.3 27.5 34.0 | 197 |
| 88 | 9.84, 0.75 | 11.41, 3.42 | 17.91, 5.11 | 26.8 30.8 39.3 | 449 |
| 96 | 11.00, 0.85 | 10.21, 4.89 | 11.04, 10.03 | 28.9 30.5 37.7 | 911 |
| 104 | 12.46, 1.50 | 8.98, 2.80 | 10.61, 3.00 | 31.4 26.4 29.3 | 492 |
| 112 | 14.48, 2.25 | 11.46, 2.56 | 16.51, 4.84 | 34.4 30.3 37.8 | 591 |
| 120 | 18.48, 9.55 | 11.42, 5.99 | 16.73, 12.59 | 42.2 33.2 43.3 | 1702 |
| 128 | 11.17, 11.05 | 11.13, 3.78 | 9.95, 8.60 | 39.0 30.7 35.1 | 1786 |
| 136 | 11.60, 18.58 | 11.41, 8.19 | 10.77, 15.81 | 47.3 35.7 44.5 | 3111 |
| 144 | 4.39, 10.82 | 12.54, 10.09 | 8.16, 12.76 | 38.2 38.6 40.6 | 3083 |
| 152 | -0.11, 8.12 | 5.62, 9.14 | 3.74, 15.94 | 39.0 34.5 46.5 | 3910 |
| 160 | 3.14, 5.39 | 10.53, 9.96 | 4.89, 9.12 | 25.1 37.3 34.5 | 2885 |
| 168 | 6.88, 7.94 | 4.98, 10.97 | 3.41, 7.62 | 32.2 38.2 31.7 | 3377 |
| 176 | 0.52, 9.88 | 3.46, 10.69 | 1.31, 11.38 | 40.9 38.6 42.3 | 4710 |
| 184 | 1.51, 4.17 | -0.67, 10.18 | 2.92, 7.60 | 22.3 43.9 32.0 | 3973 |
| 192 | 6.96, 4.55 | 4.09, 6.41 | 5.53, 7.91 | 25.5 28.0 31.8 | 2883 |
| 200 | 5.99, 11.02 | 1.61, 8.91 | 4.34, 6.57 | 38.0 37.0 28.5 | 4246 |
| 208 | -2.47, 13.27 | -1.27, 10.97 | 10.11, 13.63 | 51.1 46.3 41.9 | 6237 |
| 216 | -0.54, 5.65 | -2.09, 5.36 | 1.06, 16.03 | 35.1 42.8 48.9 | 5864 |
| 224 | -3.02, 6.45 | -0.52, 4.55 | -7.31, 11.39 | 47.9 32.4 60.9 | 6642 |
| 232 | -1.64, 4.38 | -1.02, 4.58 | -4.08, 6.60 | 39.5 35.5 52.7 | 5734 |
| 240 | -1.38, 2.52 | -0.30, 3.14 | -1.70, 6.77 | 38.3 27.0 42.1 | 4880 |
| 248 | 1.15, 2.69 | 0.60, 2.55 | -3.75, 5.88 | 15.8 17.5 51.7 | 4426 |
| 256 | -0.10, 3.72 | 1.97, 2.78 | -2.77, 5.65 | 27.4 14.7 46.6 | 4672 |
| 264 | -0.05, 2.76 | 1.21, 3.32 | -2.50, 3.06 | 23.5 19.1 48.8 | 4488 |
| 272 | 0.25, 2.56 | 2.76, 2.91 | -0.62, 3.69 | 20.1 15.3 31.0 | 3810 |
| 280 | -0.34, 2.56 | 0.74, 5.54 | -3.21, 4.51 | 25.7 29.9 50.4 | 5697 |
| 288 | 0.31, 1.16 | -0.16, 3.55 | -2.23, 2.42 | 11.7 27.2 49.2 | 4454 |
| 296 | 1.13, 0.93 | 0.07, 2.01 | -1.41, 1.85 | 3.9 19.2 42.2 | 3423 |
| 304 | 1.74, 0.98 | 0.90, 1.54 | -0.84, 1.20 | 4.6 9.2 37.7 | 2670 |
| 312 | 2.47, 0.99 | 1.77, 1.26 | -0.09, 1.20 | 6.7 6.1 19.2 | 2041 |
| 320 | 2.93, 1.85 | 2.39, 1.78 | 0.48, 0.99 | 11.0 9.7 8.3 | 2171 |
| 328 | 2.98, 2.43 | 2.30, 2.13 | 1.09, 1.49 | 13.5 11.3 8.0 | 2638 |
| 336 | 2.45, 2.50 | 2.49, 1.42 | 0.95, 1.49 | 13.2 8.3 8.6 | 2528 |
| 344 | 2.66, 1.92 | 4.09, 1.79 | 1.47, 1.95 | 10.8 13.8 10.3 | 2431 |
| 352 | 3.05, 3.24 | 3.66, 4.61 | 1.11, 1.39 | 16.9 22.4 7.3 | 3642 |
| 360 | 1.72, 2.92 | 2.56, 3.60 | 1.82, 1.26 | 15.7 18.4 6.2 | 3504 |
| 368 | 2.67, 3.11 | 2.38, 4.28 | 2.66, 2.05 | 16.2 21.5 11.4 | 3946 |
| 376 | 1.37, 2.53 | 2.40, 4.79 | 2.51, 2.06 | 14.2 23.5 11.2 | 4240 |
| 384 | 3.07, 2.28 | 0.59, 3.95 | 4.06, 3.76 | 13.0 24.5 19.7 | 4470 |
| 392 | 3.77, 4.48 | 0.80, 4.56 | 1.71, 5.93 | 22.0 26.1 28.7 | 6402 |
| 400 | 0.20, 5.05 | -1.00, 2.90 | -0.21, 5.44 | 30.2 33.4 33.1 | 7815 |
| 408 | 0.29, 3.46 | 0.21, 1.87 | -2.76, 3.45 | 24.0 17.0 49.7 | 6952 |
| 416 | 0.41, 4.18 | 0.64, 2.50 | -1.22, 1.72 | 26.3 17.0 39.9 | 6363 |
| 424 | -0.12, 3.09 | 0.67, 1.83 | -0.85, 1.88 | 25.4 12.6 32.6 | 5812 |
| 432 | -0.89, 3.52 | 0.76, 2.20 | -0.87, 1.87 | 32.9 14.5 32.9 | 6515 |
| 440 | -0.79, 1.82 | 1.11, 1.59 | -0.96, 1.12 | 31.8 8.7 41.8 | 5391 |
| 448 | 0.00, 2.08 | 2.02, 2.14 | -0.51, 0.71 | 20.4 11.2 37.3 | 4752 |
| 456 | -0.76, 1.73 | 2.16, 2.99 | -0.25, 0.49 | 31.6 15.6 33.7 | 5082 |
| 464 | -0.64, 1.30 | 0.18, 5.49 | 0.17, 0.41 | 31.6 31.7 13.3 | 5876 |
| 472 | -0.37, 0.64 | -1.73, 2.79 | 0.30, 0.57 | 33.9 41.7 9.0 | 5416 |
| 480 | 0.15, 0.48 | -1.16, 1.30 | 0.42, 0.47 | 13.5 43.5 5.9 | 3914 |
| 488 | 0.40, 0.50 | -0.44, 0.89 | 0.36, 0.54 | 6.3 31.1 7.4 | 3210 |
| 496 | 0.73, 0.45 | 0.14, 0.69 | 0.44, 0.27 | 2.1 13.5 4.5 | 2030 |
| 504 | 1.15, 0.77 | 0.77, 1.03 | 0.66, 0.20 | 2.8 6.0 1.4 | 2040 |
| 512 | 0.56, 1.60 | 0.10, 2.01 | 0.76, 0.19 | 11.9 18.9 0.8 | 3951 |
| 520 | 0.01, 0.69 | -0.52, 0.87 | 0.88, 0.12 | 17.7 34.0 0.2 | 3315 |
| 528 | 0.34, 0.30 | -0.09, 0.38 | 1.02, 0.09 | 7.1 28.1 0.1 | 1706 |
| 536 | 0.60, 0.18 | 0.24, 0.23 | 1.14, 0.09 | 1.9 10.8 0.2 | 837 |
| 544 | 0.79, 0.14 | 0.49, 0.17 | 1.27, 0.09 | 0.5 3.4 0.4 | 549 |
| 552 | 0.95, 0.15 | 0.68, 0.15 | 1.39, 0.11 | 0.2 1.1 0.7 | 485 |
| 560 | 1.04, 0.16 | 0.85, 0.14 | 1.53, 0.15 | 0.2 0.3 1.2 | 500 |
| 568 | 1.18, 0.15 | 1.01, 0.16 | 1.72, 0.24 | 0.3 0.2 2.0 | 578 |
| 576 | 1.33, 0.25 | 1.19, 0.28 | 1.95, 0.54 | 0.8 0.6 3.5 | 1029 |
| 584 | 1.26, 0.55 | 1.12, 0.61 | 1.63, 1.35 | 1.7 1.9 6.5 | 2467 |
| 592 | 0.96, 0.34 | 0.78, 0.38 | 0.70, 0.82 | 0.7 1.4 4.9 | 2033 |
| 600 | 1.06, 0.15 | 0.90, 0.17 | 0.86, 0.31 | 0.1 0.2 0.8 | 813 |
| 608 | 1.17, 0.08 | 1.03, 0.10 | 1.05, 0.16 | 0.2 0.1 0.2 | 416 |
| 616 | 1.25, 0.06 | 1.13, 0.07 | 1.19, 0.10 | 0.3 0.1 0.2 | 266 |
| 624 | 1.32, 0.05 | 1.20, 0.05 | 1.28, 0.07 | 0.5 0.2 0.4 | 195 |
| 632 | 1.37, 0.04 | 1.27, 0.04 | 1.36, 0.05 | 0.6 0.4 0.6 | 154 |
| 640 | 1.42, 0.03 | 1.33, 0.04 | 1.42, 0.04 | 0.8 0.5 0.8 | 128 |
| 648 | 1.47, 0.03 | 1.38, 0.03 | 1.47, 0.04 | 0.9 0.6 0.9 | 110 |
| 656 | 1.50, 0.03 | 1.42, 0.03 | 1.52, 0.03 | 1.0 0.8 1.1 | 96.4 |
| 664 | 1.54, 0.02 | 1.46, 0.03 | 1.56, 0.03 | 1.2 0.9 1.2 | 86.2 |
| 672 | 1.57, 0.02 | 1.50, 0.02 | 1.60, 0.02 | 1.3 1.0 1.4 | 78.0 |
| 680 | 1.60, 0.02 | 1.54, 0.02 | 1.63, 0.02 | 1.4 1.1 1.5 | 71.3 |
| 688 | 1.63, 0.02 | 1.57, 0.02 | 1.66, 0.02 | 1.5 1.3 1.6 | 65.8 |
| 696 | 1.66, 0.02 | 1.60, 0.02 | 1.69, 0.02 | 1.6 1.4 1.7 | 61.0 |

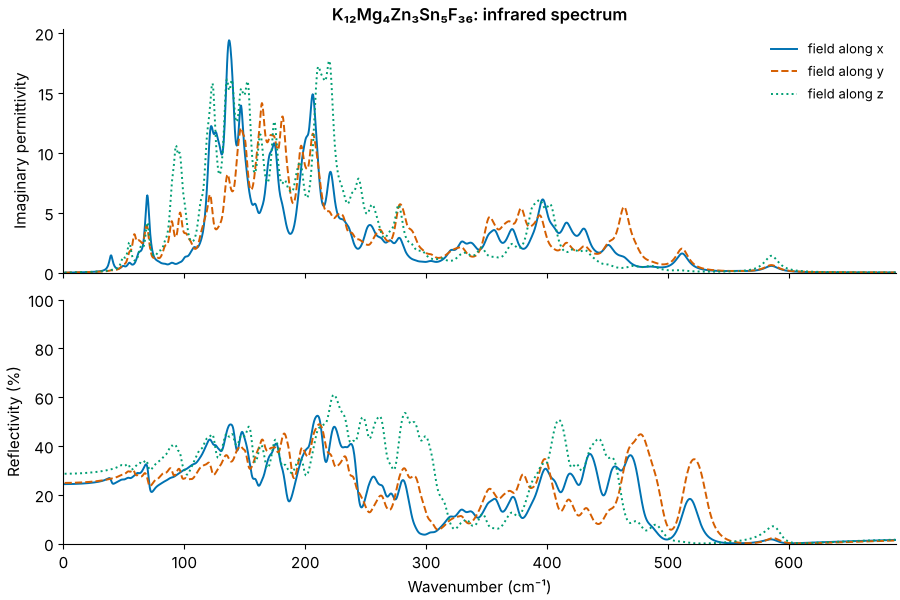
The imaginary permittivity (top) and the reflectivity at normal incidence (bottom) of polymorph S57 of K12Mg4Zn3Sn5F36, for light polarised along each Cartesian axis. Each line has an assumed width of 3 cm⁻¹ plus 2% of its frequency.

Without damping, the widest bands of negative permittivity are 464–477 cm⁻¹ along x; 512–531 cm⁻¹ along y; 404–418 cm⁻¹ along z.

## Error bars

The whole strength is 15427 ± 880 km/mol per formula unit. Worked out again, it changes by 879.4 with the Born charges raised by the program's estimate of their error.

The error bars are numerical, and rounded up. They leave out the functional's own error, which is usually the larger, and all effects of temperature.

## Limits

Widths are assumed. Overtones, combinations, free carriers and the shifts that a powder's grains cause are left out.
